# Bound pairs of defects: KLuBr4, polymorph S2

The nominal charges in KLuBr4 are K +1, Lu +3 and Br -1.

Defects of opposite charge attract, and two antisites that undo each other can sit side by side. So the cheapest neutral exchanges or pairs of vacancies were put in one cell and relaxed, the first on its chosen site and the second on the nearest site of its kind. A vacancy near its own interstitial wasn't tried. Such a pair may heal, but where it doesn't it can be much cheaper than the two apart. Such a cell is neutral, but its dipole still meets its images. That is taken away as for two point charges, of the size that the two have when apart, in the static permittivity, and half of it joins the error bar, taken at their nominal charges if those are larger.

The supercell of 72 atoms, the settings of VASP's r²SCAN+rVV10, the formation energy and the crystal's chemical potentials are those of the native point defects. There the perfect cell's energy was −1290.4766 eV, and HSE06's band edges gave E_v = −2.069 eV and a gap of 5.48 eV.

## The Br vacancy with the K vacancy

The two sites are 3.29 Å apart in the perfect crystal. VASP printed this energy after each step of the relaxation, in eV, and then these last iterations.

```
   1 F= -.12657731E+04 E0= -.12657731E+04  d E =-.134090E-34
   1 F= -.12662432E+04 E0= -.12662432E+04  d E =-.126624E+04
   2 F= -.12663572E+04 E0= -.12663572E+04  d E =-.126636E+04
   3 F= -.12663879E+04 E0= -.12663879E+04  d E =-.126639E+04
   4 F= -.12664029E+04 E0= -.12664029E+04  d E =-.126640E+04
   5 F= -.12664079E+04 E0= -.12664079E+04  d E =-.126641E+04
   6 F= -.12664145E+04 E0= -.12664145E+04  d E =-.126641E+04
   7 F= -.12664175E+04 E0= -.12664175E+04  d E =-.126642E+04
   8 F= -.12664193E+04 E0= -.12664193E+04  d E =-.126642E+04
   9 F= -.12664204E+04 E0= -.12664204E+04  d E =-.126642E+04
  10 F= -.12664210E+04 E0= -.12664210E+04  d E =-.126642E+04
  11 F= -.12664215E+04 E0= -.12664215E+04  d E =-.126642E+04
  12 F= -.12664220E+04 E0= -.12664220E+04  d E =-.126642E+04
  13 F= -.12664226E+04 E0= -.12664226E+04  d E =-.126642E+04
   1 F= -.12664227E+04 E0= -.12664227E+04  d E =-.102629E-65

       N       E                     dE             d eps       ncg     rms          rms(c)
...
DAV:   2    -0.126648060730E+04    0.13477E+00   -0.47849E-01   936   0.233E+00    0.148E+00
DAV:   3    -0.126642195202E+04    0.58655E-01   -0.20041E-01   936   0.108E+00    0.425E-01
DAV:   4    -0.126642237815E+04   -0.42613E-03   -0.72293E-02   936   0.562E-01    0.340E-01
DAV:   5    -0.126642291129E+04   -0.53314E-03   -0.74318E-03   872   0.191E-01    0.281E-01
DAV:   6    -0.126642276979E+04    0.14150E-03   -0.93686E-04   736   0.125E-01    0.140E-01
DAV:   7    -0.126642271375E+04    0.56041E-04   -0.10109E-03   768   0.214E-01
   1 F= -.12664227E+04 E0= -.12664227E+04  d E =-.102629E-65

  free  energy   TOTEN  =     -1266.42271375 eV
  energy  without entropy=    -1266.42271375  energy(sigma->0) =    -1266.42271375
```

With the other k-point the same atoms gave this.

```
   1 F= -.12663952E+04 E0= -.12663952E+04  d E =-.186292E-13
```

Among the native defects, the two relaxed states gave these values.

| State | E_defect − E_perfect (eV) | Far atoms' constant (V) | E_corr (eV) | E_f against the pure elements, at E_F = 0 (eV) |
|---|---|---|---|---|
| Br vacancy at +1 | 14.961 | 0.098 | 0.116 | −0.05 |
| K vacancy at −1 | 9.438 | 0.029 | 0.243 | 6.04 |

The pair's cell lies −1266.4227 − (−1290.4766) = 24.054 eV from the perfect one, and its largest force ended at 0.045 eV/Å. The relaxation and the second sampling of k took 19 min of wall time on 16 CPU cores. Far apart the two are cheapest at charges +1 and −1, where they cost (14.961) + (0.116) + (9.438) + (0.243) = 24.759 eV, counting each one's difference and its correction. Two such point charges attract by 0.724 eV among their images and by 0.657 eV alone, so +0.066 eV is added to the pair's cell. Their binding energy is 24.759 − (24.120) = 0.64 ± 0.13 eV, where a positive value means that they attract. The error bar covers the k-points, the corrections and the three relaxations, and leaves out strain between images and the functional. With the removed atoms returned to their reservoirs, the pair costs 1.30 eV when Br-rich and 1.30 eV when Br-poor.

## The K-on-Lu antisite with the Lu-on-K antisite

The two sites are 4.47 Å apart in the perfect crystal. VASP printed this energy after each step of the relaxation, in eV, and then these last iterations.

```
   1 F= -.12833344E+04 E0= -.12833344E+04  d E =-.150353E-25
   1 F= -.12855516E+04 E0= -.12855516E+04  d E =-.128555E+04
   2 F= -.12865976E+04 E0= -.12865976E+04  d E =-.128660E+04
   3 F= -.12872798E+04 E0= -.12872798E+04  d E =-.128728E+04
   4 F= -.12877254E+04 E0= -.12877254E+04  d E =-.128773E+04
   5 F= -.12880901E+04 E0= -.12880901E+04  d E =-.128809E+04
   6 F= -.12881717E+04 E0= -.12881717E+04  d E =-.128817E+04
   7 F= -.12882665E+04 E0= -.12882665E+04  d E =-.128827E+04
   8 F= -.12882970E+04 E0= -.12882970E+04  d E =-.128830E+04
   9 F= -.12883206E+04 E0= -.12883206E+04  d E =-.128832E+04
  10 F= -.12883319E+04 E0= -.12883319E+04  d E =-.128833E+04
  11 F= -.12883414E+04 E0= -.12883414E+04  d E =-.128834E+04
  12 F= -.12883452E+04 E0= -.12883452E+04  d E =-.128835E+04
  13 F= -.12883478E+04 E0= -.12883478E+04  d E =-.128835E+04
  14 F= -.12883503E+04 E0= -.12883503E+04  d E =-.128835E+04
  15 F= -.12883510E+04 E0= -.12883510E+04  d E =-.128835E+04
  16 F= -.12883515E+04 E0= -.12883515E+04  d E =-.128835E+04
  17 F= -.12883522E+04 E0= -.12883522E+04  d E =-.128835E+04
   1 F= -.12883527E+04 E0= -.12883527E+04  d E =-.147486E-23

       N       E                     dE             d eps       ncg     rms          rms(c)
...
DAV:   3    -0.128835399370E+04    0.53381E-01   -0.15284E-01   992   0.972E-01    0.439E-01
DAV:   4    -0.128835274863E+04    0.12451E-02   -0.82076E-02   904   0.754E-01    0.270E-01
DAV:   5    -0.128835337367E+04   -0.62504E-03   -0.13990E-02   872   0.374E-01    0.255E-01
DAV:   6    -0.128835306900E+04    0.30466E-03   -0.21900E-03   800   0.207E-01    0.108E-01
DAV:   7    -0.128835278094E+04    0.28806E-03   -0.98169E-04   768   0.244E-01    0.395E-02
DAV:   8    -0.128835271416E+04    0.66786E-04   -0.75072E-04   616   0.178E-01
   1 F= -.12883527E+04 E0= -.12883527E+04  d E =-.147486E-23

  free  energy   TOTEN  =     -1288.35271416 eV
  energy  without entropy=    -1288.35271416  energy(sigma->0) =    -1288.35271416
```

With the other k-point the same atoms gave this.

```
   1 F= -.12882977E+04 E0= -.12882977E+04  d E =-.776187E-17
```

Among the native defects, the two relaxed states gave these values.

| State | E_defect − E_perfect (eV) | Far atoms' constant (V) | E_corr (eV) | E_f against the pure elements, at E_F = 0 (eV) |
|---|---|---|---|---|
| K-on-Lu antisite at −2 | 35.653 | 0.020 | 0.897 | 9.10 |
| Lu-on-K antisite at +2 | −32.700 | 0.008 | 0.842 | −4.41 |

The pair's cell lies −1288.3527 − (−1290.4766) = 2.124 eV from the perfect one, and its largest force ended at 0.026 eV/Å. The relaxation and the second sampling of k took 47 min of wall time on 16 CPU cores. Far apart the two are cheapest at charges −2 and +2, where they cost (35.653) + (0.897) + (−32.700) + (0.842) = 4.692 eV, counting each one's difference and its correction. Two such point charges attract by 2.380 eV among their images and by 1.968 eV alone, so +0.412 eV is added to the pair's cell. Their binding energy is 4.692 − (2.536) = 2.16 ± 0.37 eV, where a positive value means that they attract. The error bar covers the k-points, the corrections and the three relaxations, and leaves out strain between images and the functional. An exchange adds and removes nothing, so the pair costs 2.54 eV under any conditions.

At the undoped crystal's Fermi level at 600 K a lone defect can take another charge. In their lowest charges there, the two cost 3.40 eV when Br-rich and 4.42 eV when Br-poor, so against those the neutral pair is bound by 0.87 and 1.88 eV. A charged pair wasn't tried, and could bind more.

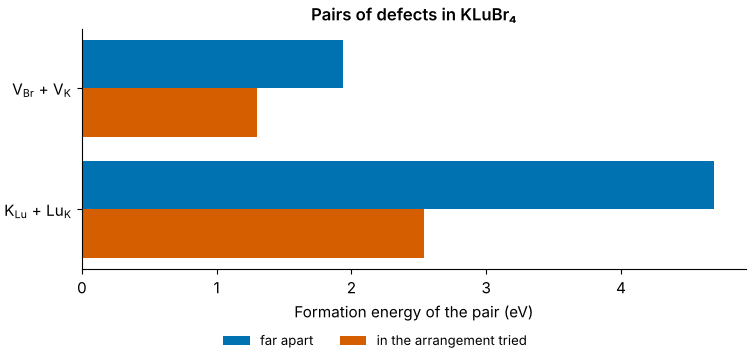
Each neutral pair's formation energy with its two defects far apart, and with the second on the nearest site of its kind to the first one's chosen site, which needn't be the closest pair in the crystal. The difference is their binding energy. A subscript is the site.

One arrangement of each pair was tried: the first defect on its chosen site, and the second on the nearest to that, which needn't be its own best. Another may bind more strongly.
